# Powder patterns and thermal motion: Ba4SnW3O14, polymorph S1

DFT here is VASP in r²SCAN+rVV10.

The nominal charges in Ba4SnW3O14 are Ba +2, Sn +2, W +6 and O -2.

The phonons here are calculated in the learned interatomic potential that was used for the structure search.

A powder pattern is how a laboratory would recognise the phase. The lines' places follow from the cell by Bragg's law, λ = 2d sin θ, and their strengths from the structure factor F = Σ f·exp(−2π² g·U·g)·exp(2πi g·r), summed over the atoms. Here g is the reciprocal vector of length 1/d, r an atom's place, U its tensor of mean square displacements, and f its scattering strength. For X-rays f starts at the atomic number and falls with sin θ/λ, and for neutrons it's a fixed length, which doesn't grow with the atomic number. Both come from standard tables for neutral, natural atoms. The wavelength is set to λ = 1.5406 Å (copper Kα₁) throughout.

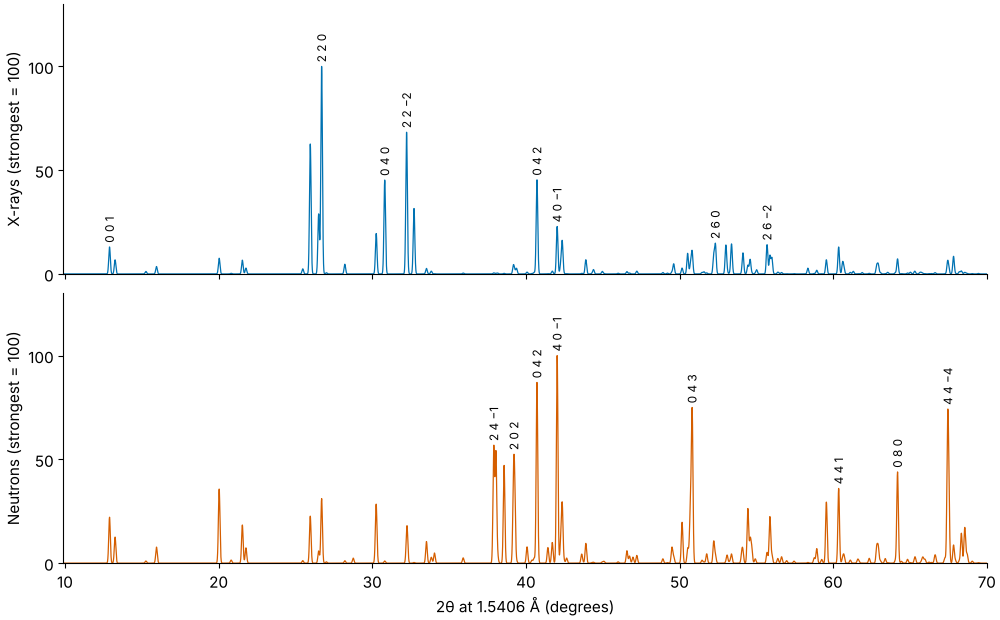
The calculated powder pattern of S1, for X-rays (top) and neutrons (bottom). Lines are given a full width of 0.12°, and some strong peaks are labelled, in the conventional cell of S1, by the reflection that adds the most at their top.

## Polymorph S1

DFT's static cell, in Cm, has a = 8.480, b = 11.583 and c = 7.177 Å, with α = 90.0°, β = 107.8° and γ = 90.0°. The thermal strain comes from the learned potential's phonons in twelve strained cells. To first order it is the elastic compliance times Σ E·γ/V, where E is a mode's energy with its zero-point part, γ its Grüneisen tensor and V the volume. At 300 K that gives 1.33%, 0.13% and 0.67% along a, b and c. The cell then has a = 8.593, b = 11.598 and c = 7.225 Å, with α = 90.0°, β = 108.4° and γ = 90.0°, which is 1.8% larger in volume. The fractional coordinates are left as DFT's.

### Thermal motion

An atom of mass m has U = Σ E·e·e*/(m·ω²), averaged over the mesh's wave vectors and summed over the branches, where E is a mode's energy with its zero-point part and e the atom's part of its eigenvector. These come from the learned potential's harmonic phonons, on a mesh of 8×10×10. A finite mesh misses a little of the longest waves' motion. At 300 K the distinct sites have the following, in Å², with B = 8π²U for the mean.

| Element and Wyckoff letter | x | y | z | Least U | Middle | Greatest | Mean U | B |
| --- | --- | --- | --- | --- | --- | --- | --- | --- |
| O b | 0.7276 | 0.1305 | 0.1497 | 0.0050 | 0.0101 | 0.0207 | 0.0119 | 0.94 |
| O b | 0.1685 | 0.1247 | 0.8075 | 0.0051 | 0.0139 | 0.0164 | 0.0118 | 0.93 |
| O b | 0.4437 | 0.2685 | 0.9652 | 0.0083 | 0.0110 | 0.0129 | 0.0108 | 0.85 |
| O b | 0.2827 | 0.8556 | 0.1826 | 0.0062 | 0.0094 | 0.0144 | 0.0100 | 0.79 |
| O b | 0.6270 | 0.8537 | 0.7539 | 0.0062 | 0.0127 | 0.0196 | 0.0128 | 1.01 |
| O a | 0.3383 | 0.0000 | 0.6254 | 0.0056 | 0.0109 | 0.0182 | 0.0116 | 0.91 |
| O a | 0.8992 | 0.0000 | 0.6433 | 0.0063 | 0.0123 | 0.0128 | 0.0105 | 0.83 |
| O b | 0.5574 | 0.3814 | 0.4162 | 0.0058 | 0.0101 | 0.0105 | 0.0088 | 0.69 |
| Sn a | 0.5705 | 0.0000 | 0.5730 | 0.0051 | 0.0057 | 0.0087 | 0.0065 | 0.51 |
| Ba a | 0.0035 | 0.0000 | 0.0715 | 0.0069 | 0.0083 | 0.0109 | 0.0087 | 0.68 |
| Ba a | 0.4674 | 0.0000 | 0.0216 | 0.0072 | 0.0089 | 0.0093 | 0.0085 | 0.67 |
| Ba b | 0.3277 | 0.7400 | 0.5251 | 0.0077 | 0.0089 | 0.0110 | 0.0092 | 0.73 |
| W a | 0.0987 | 0.0000 | 0.5888 | 0.0048 | 0.0052 | 0.0053 | 0.0051 | 0.40 |
| W b | 0.7384 | 0.2481 | 0.9871 | 0.0040 | 0.0057 | 0.0075 | 0.0057 | 0.45 |

| T (K) | Mean U of O | Mean U of Sn | Mean U of Ba | Mean U of W |
| --- | --- | --- | --- | --- |
| 0 | 0.0037 | 0.0012 | 0.0014 | 0.0008 |
| 100 | 0.0052 | 0.0024 | 0.0032 | 0.0020 |
| 200 | 0.0079 | 0.0044 | 0.0060 | 0.0037 |
| 300 | 0.0110 | 0.0065 | 0.0089 | 0.0055 |
| 400 | 0.0143 | 0.0086 | 0.0118 | 0.0073 |
| 600 | 0.0209 | 0.0128 | 0.0177 | 0.0109 |
| 900 | 0.0310 | 0.0192 | 0.0264 | 0.0163 |

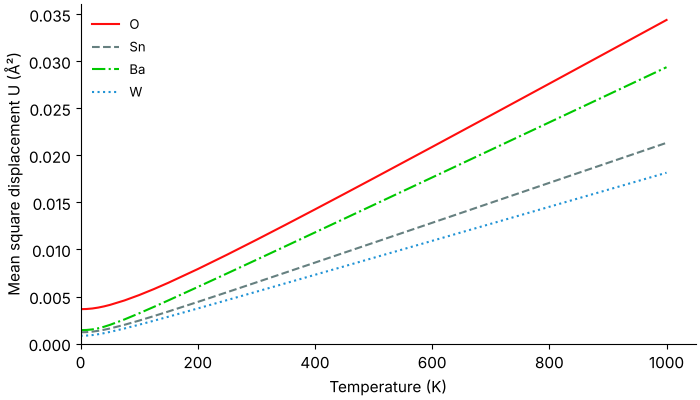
The harmonic mean square displacement along one direction in S1, averaged over directions and over each element's atoms. What remains at 0 K is zero-point motion.

### The strongest X-ray line, worked through

For 2 2 0, d = 3.3354 Å, so 2θ = 26.71° and sin θ/λ = 0.1499 per Å. Each element's sum is over its atoms in the calculated cell of 22, and holds their phases and thermal factors.

| Element | f (electrons) | Sum, real part | Imaginary part |
| --- | --- | --- | --- |
| O | 6.47 | −0.915 | −0.839 |
| Sn | 43.31 | 0.624 | 0.764 |
| Ba | 47.85 | 2.980 | 1.266 |
| W | 66.16 | 2.278 | 0.650 |

Adding f times each sum gives |F| = 340.7 electrons. The line's strength is |F|² times the number of equivalent reflections, 4, times the Lorentz and polarisation factor (1 + cos²2θ)/(sin²θ·cos θ) = 34.6. Neutrons have the same form without the factor 1 + cos²2θ.

### Lines

From 2θ = 3.1° to 70°, 129 distinct reflections reach 1% of the strongest for X-rays or for neutrons. Reflections that overlap are listed apart.

| h k l | d (Å) | 2θ (°) | Equivalents | X-ray F (electrons) | X-ray strength (strongest = 100) | Neutron F (fm) | Neutron strength (strongest = 100) |
| --- | --- | --- | --- | --- | --- | --- | --- |
| 0 0 1 | 6.8571 | 12.90 | 2 | 82.0 | 13.0 | 15.5 | 22.1 |
| 1 1 0 | 6.6709 | 13.26 | 4 | 43.1 | 6.8 | 8.5 | 12.6 |
| 0 2 0 | 5.7991 | 15.27 | 2 | 29.6 | 1.2 | 4.0 | 1.0 |
| 1 1 −1 | 5.5497 | 15.96 | 4 | 37.8 | 3.6 | 8.0 | 7.7 |
| 0 2 1 | 4.4279 | 20.04 | 4 | 69.4 | 7.6 | 21.5 | 35.7 |
| 1 1 1 | 4.2636 | 20.82 | 4 | 14.3 | 0.3 | 4.5 | 1.5 |
| 2 0 −1 | 4.1213 | 21.54 | 2 | 99.2 | 6.6 | 23.4 | 18.4 |
| 2 0 0 | 4.0774 | 21.78 | 2 | 65.4 | 2.8 | 15.0 | 7.4 |
| 1 3 0 | 3.4934 | 25.48 | 4 | 50.8 | 2.5 | 5.0 | 1.2 |
| 1 1 −2 | 3.4300 | 25.96 | 4 | 24.7 | 0.6 | 8.2 | 3.1 |
| 0 0 2 | 3.4286 | 25.97 | 2 | 368.7 | 62.1 | 28.9 | 19.6 |
| 2 2 −1 | 3.3593 | 26.51 | 4 | 181.7 | 28.9 | 11.4 | 5.9 |
| 2 2 0 | 3.3354 | 26.71 | 4 | 340.7 | 100.0 | 26.5 | 31.1 |
| 2 0 −2 | 3.1601 | 28.22 | 2 | 110.6 | 4.7 | 7.6 | 1.2 |
| 2 0 1 | 3.1015 | 28.76 | 2 | 4.5 | 0.0 | 11.2 | 2.4 |
| 1 3 1 | 2.9555 | 30.22 | 4 | 21.8 | 0.3 | 10.1 | 3.5 |
| 0 2 2 | 2.9513 | 30.26 | 4 | 170.8 | 19.3 | 27.2 | 25.9 |
| 0 4 0 | 2.8995 | 30.81 | 2 | 377.7 | 45.3 | 7.8 | 1.0 |
| 2 2 −2 | 2.7749 | 32.23 | 4 | 340.3 | 66.7 | 13.4 | 5.6 |
| 1 1 2 | 2.7726 | 32.26 | 4 | 42.4 | 1.0 | 14.2 | 6.2 |
| 3 1 −1 | 2.7711 | 32.28 | 4 | 41.9 | 1.0 | 15.5 | 7.5 |
| 2 2 1 | 2.7349 | 32.72 | 4 | 237.8 | 31.6 | 3.3 | 0.3 |
| 0 4 1 | 2.6706 | 33.53 | 4 | 70.9 | 2.7 | 19.0 | 10.4 |
| 3 1 0 | 2.6465 | 33.84 | 4 | 51.0 | 1.3 | 10.0 | 2.8 |
| 1 3 −2 | 2.6309 | 34.05 | 4 | 15.4 | 0.1 | 13.2 | 4.9 |
| 3 1 −2 | 2.4983 | 35.92 | 4 | 30.4 | 0.4 | 10.0 | 2.5 |
| 2 4 −1 | 2.3714 | 37.91 | 4 | 35.5 | 0.5 | 49.2 | 55.6 |
| 2 4 0 | 2.3630 | 38.05 | 4 | 24.9 | 0.2 | 48.0 | 52.6 |
| 1 1 −3 | 2.3566 | 38.16 | 4 | 33.2 | 0.4 | 12.3 | 3.5 |
| 2 0 −3 | 2.3317 | 38.58 | 2 | 38.1 | 0.3 | 65.0 | 47.1 |
| 1 3 2 | 2.2968 | 39.19 | 4 | 104.3 | 4.1 | 33.2 | 23.9 |
| 3 3 −1 | 2.2960 | 39.21 | 4 | 9.1 | 0.0 | 25.3 | 13.9 |
| 2 0 2 | 2.2923 | 39.27 | 2 | 82.3 | 1.3 | 53.5 | 30.9 |
| 0 0 3 | 2.2857 | 39.39 | 2 | 120.1 | 2.7 | 9.5 | 1.0 |
| 3 1 1 | 2.2482 | 40.08 | 4 | 49.8 | 0.9 | 19.4 | 7.8 |
| 1 5 0 | 2.2311 | 40.39 | 4 | 24.8 | 0.2 | 8.3 | 1.4 |
| 3 3 0 | 2.2236 | 40.54 | 4 | 43.4 | 0.7 | 10.8 | 2.4 |
| 0 4 2 | 2.2140 | 40.72 | 4 | 362.7 | 45.4 | 65.6 | 87.1 |
| 1 5 −1 | 2.1776 | 41.43 | 4 | 18.5 | 0.1 | 19.6 | 7.5 |
| 2 2 −3 | 2.1634 | 41.72 | 4 | 64.7 | 1.4 | 22.7 | 10.0 |
| 4 0 −1 | 2.1478 | 42.04 | 2 | 377.3 | 22.9 | 102.3 | 100.0 |
| 2 4 −2 | 2.1365 | 42.27 | 4 | 113.4 | 4.1 | 22.4 | 9.5 |
| 2 2 2 | 2.1318 | 42.36 | 4 | 219.9 | 15.3 | 38.2 | 27.5 |
| 0 2 3 | 2.1265 | 42.48 | 4 | 25.8 | 0.2 | 8.2 | 1.3 |
| 2 4 1 | 2.1181 | 42.65 | 4 | 20.0 | 0.1 | 11.4 | 2.4 |
| 3 1 −3 | 2.0728 | 43.63 | 4 | 28.8 | 0.2 | 15.3 | 4.2 |
| 4 0 −2 | 2.0606 | 43.90 | 2 | 217.0 | 6.9 | 32.8 | 9.5 |
| 4 0 0 | 2.0387 | 44.40 | 2 | 121.2 | 2.1 | 6.8 | 0.4 |
| 4 2 −1 | 2.0141 | 44.97 | 4 | 66.4 | 1.2 | 5.7 | 0.6 |
| 1 5 −2 | 1.9484 | 46.58 | 4 | 66.5 | 1.1 | 19.3 | 6.0 |
| 4 2 −2 | 1.9417 | 46.75 | 4 | 41.9 | 0.4 | 14.6 | 3.4 |
| 0 6 0 | 1.9330 | 46.97 | 2 | 1.3 | 0.0 | 19.2 | 2.9 |
| 4 2 0 | 1.9233 | 47.22 | 4 | 73.8 | 1.3 | 15.4 | 3.7 |
| 0 6 1 | 1.8605 | 48.92 | 4 | 55.4 | 0.7 | 11.9 | 2.1 |
| 3 1 2 | 1.8397 | 49.51 | 4 | 62.9 | 0.9 | 22.8 | 7.5 |
| 4 0 −3 | 1.8357 | 49.62 | 2 | 209.3 | 4.8 | 20.4 | 3.0 |
| 2 4 −3 | 1.8171 | 50.17 | 4 | 114.8 | 2.8 | 37.4 | 19.7 |
| 4 0 1 | 1.8049 | 50.53 | 2 | 304.1 | 9.8 | 23.7 | 3.9 |
| 1 3 3 | 1.8043 | 50.54 | 4 | 24.9 | 0.1 | 15.4 | 3.3 |
| 1 5 2 | 1.8004 | 50.66 | 4 | 42.6 | 0.4 | 17.9 | 4.5 |
| 3 5 −1 | 1.8000 | 50.67 | 4 | 39.2 | 0.3 | 19.3 | 5.2 |
| 2 4 2 | 1.7982 | 50.73 | 4 | 147.9 | 4.6 | 38.6 | 20.7 |
| 2 0 −4 | 1.7953 | 50.82 | 2 | 199.9 | 4.2 | 16.4 | 1.9 |
| 0 4 3 | 1.7950 | 50.82 | 4 | 173.2 | 6.3 | 70.8 | 69.3 |
| 1 1 −4 | 1.7742 | 51.46 | 4 | 59.5 | 0.7 | 10.2 | 1.4 |
| 2 0 3 | 1.7700 | 51.60 | 2 | 100.7 | 1.0 | 8.7 | 0.5 |
| 3 5 0 | 1.7645 | 51.77 | 4 | 50.7 | 0.5 | 18.3 | 4.5 |
| 4 2 −3 | 1.7501 | 52.23 | 4 | 161.3 | 5.1 | 26.3 | 9.1 |
| 2 6 −1 | 1.7501 | 52.23 | 4 | 134.0 | 3.5 | 9.7 | 1.2 |
| 2 6 0 | 1.7467 | 52.34 | 4 | 266.2 | 13.9 | 16.8 | 3.7 |
| 4 4 −1 | 1.7259 | 53.02 | 4 | 268.5 | 13.7 | 5.7 | 0.4 |
| 4 2 1 | 1.7234 | 53.10 | 4 | 71.2 | 1.0 | 17.2 | 3.8 |
| 2 2 −4 | 1.7150 | 53.38 | 4 | 249.1 | 11.6 | 17.3 | 3.8 |
| 0 0 4 | 1.7143 | 53.40 | 2 | 183.2 | 3.1 | 10.1 | 0.6 |
| 3 1 −4 | 1.6957 | 54.04 | 4 | 8.5 | 0.0 | 12.9 | 2.1 |
| 5 1 −1 | 1.6945 | 54.08 | 4 | 65.1 | 0.8 | 17.4 | 3.8 |
| 2 2 3 | 1.6929 | 54.13 | 4 | 231.4 | 9.7 | 17.6 | 3.9 |
| 0 6 2 | 1.6838 | 54.45 | 4 | 152.8 | 4.2 | 46.1 | 26.2 |
| 4 4 −2 | 1.6797 | 54.59 | 4 | 196.0 | 6.8 | 28.1 | 9.7 |
| 3 3 2 | 1.6785 | 54.64 | 4 | 33.6 | 0.2 | 12.9 | 2.1 |
| 5 1 −2 | 1.6766 | 54.70 | 4 | 46.2 | 0.4 | 23.2 | 6.6 |
| 1 5 −3 | 1.6702 | 54.93 | 4 | 37.9 | 0.3 | 13.0 | 2.1 |
| 4 4 0 | 1.6677 | 55.02 | 4 | 106.5 | 2.0 | 1.3 | 0.0 |
| 2 6 −2 | 1.6490 | 55.70 | 4 | 288.3 | 14.1 | 20.8 | 5.2 |
| 0 2 4 | 1.6440 | 55.88 | 4 | 227.9 | 8.7 | 43.4 | 22.3 |
| 2 6 1 | 1.6405 | 56.01 | 4 | 213.7 | 7.7 | 18.1 | 3.9 |
| 3 5 1 | 1.6302 | 56.39 | 4 | 68.2 | 0.8 | 13.8 | 2.2 |
| 1 7 0 | 1.6237 | 56.64 | 4 | 65.0 | 0.7 | 16.3 | 3.1 |
| 5 1 0 | 1.6151 | 56.97 | 4 | 25.6 | 0.1 | 10.2 | 1.2 |
| 4 0 −4 | 1.5801 | 58.35 | 2 | 190.7 | 2.8 | 7.9 | 0.3 |
| 5 1 −3 | 1.5700 | 58.77 | 4 | 40.1 | 0.2 | 15.2 | 2.5 |
| 5 3 −1 | 1.5660 | 58.93 | 4 | 78.5 | 0.9 | 18.0 | 3.5 |
| 1 1 4 | 1.5659 | 58.93 | 4 | 74.4 | 0.8 | 17.1 | 3.2 |
| 1 7 1 | 1.5582 | 59.25 | 4 | 17.4 | 0.0 | 12.8 | 1.8 |
| 4 4 −3 | 1.5510 | 59.56 | 4 | 213.4 | 6.6 | 51.3 | 28.2 |
| 4 0 2 | 1.5507 | 59.57 | 2 | 30.4 | 0.1 | 15.3 | 1.3 |
| 4 4 1 | 1.5323 | 60.36 | 4 | 302.0 | 12.9 | 58.0 | 35.4 |
| 2 4 −4 | 1.5264 | 60.62 | 4 | 194.8 | 5.3 | 15.1 | 2.4 |
| 4 2 −4 | 1.5245 | 60.70 | 4 | 131.4 | 2.4 | 18.8 | 3.7 |
| 3 1 3 | 1.5151 | 61.12 | 4 | 74.0 | 0.8 | 12.0 | 1.5 |
| 2 4 3 | 1.5108 | 61.31 | 4 | 96.1 | 1.3 | 2.2 | 0.1 |
| 1 7 −2 | 1.5044 | 61.60 | 4 | 20.7 | 0.1 | 13.0 | 1.7 |
| 2 6 −3 | 1.4881 | 62.35 | 4 | 47.5 | 0.3 | 15.3 | 2.3 |
| 2 6 2 | 1.4778 | 62.83 | 4 | 174.3 | 3.9 | 27.6 | 7.5 |
| 0 4 4 | 1.4757 | 62.93 | 4 | 184.0 | 4.4 | 27.2 | 7.3 |
| 5 1 1 | 1.4728 | 63.07 | 4 | 68.3 | 0.6 | 10.8 | 1.2 |
| 5 3 −3 | 1.4662 | 63.39 | 4 | 25.9 | 0.1 | 15.0 | 2.2 |
| 3 5 2 | 1.4527 | 64.05 | 4 | 65.2 | 0.5 | 11.1 | 1.2 |
| 0 8 0 | 1.4498 | 64.19 | 2 | 343.0 | 7.3 | 95.7 | 43.9 |
| 4 6 −1 | 1.4368 | 64.84 | 4 | 61.0 | 0.5 | 13.9 | 1.8 |
| 2 0 4 | 1.4277 | 65.30 | 2 | 139.5 | 1.2 | 19.4 | 1.8 |
| 6 0 −2 | 1.4269 | 65.35 | 2 | 64.5 | 0.2 | 18.5 | 1.6 |
| 1 1 −5 | 1.4173 | 65.84 | 4 | 18.5 | 0.0 | 14.6 | 2.0 |
| 3 7 0 | 1.4148 | 65.98 | 4 | 32.8 | 0.1 | 14.0 | 1.8 |
| 4 6 0 | 1.4027 | 66.62 | 4 | 68.6 | 0.5 | 16.4 | 2.4 |
| 2 2 −5 | 1.4018 | 66.66 | 4 | 36.5 | 0.2 | 15.0 | 2.0 |
| 3 7 −2 | 1.3907 | 67.27 | 4 | 25.2 | 0.1 | 16.6 | 2.5 |
| 4 4 −4 | 1.3874 | 67.45 | 4 | 224.7 | 5.6 | 80.7 | 58.3 |
| 2 2 4 | 1.3863 | 67.51 | 4 | 67.3 | 0.5 | 22.6 | 4.6 |
| 5 3 1 | 1.3861 | 67.52 | 4 | 123.7 | 1.7 | 56.7 | 28.8 |
| 6 2 −1 | 1.3805 | 67.83 | 4 | 277.9 | 8.5 | 31.2 | 8.6 |
| 3 5 −4 | 1.3785 | 67.94 | 4 | 13.6 | 0.0 | 11.4 | 1.2 |
| 6 0 −3 | 1.3738 | 68.21 | 2 | 140.2 | 1.1 | 15.9 | 1.1 |
| 0 0 5 | 1.3714 | 68.34 | 2 | 162.8 | 1.4 | 57.2 | 14.4 |
| 5 5 −2 | 1.3683 | 68.52 | 4 | 23.1 | 0.1 | 14.6 | 1.9 |
| 2 8 −1 | 1.3676 | 68.56 | 4 | 76.8 | 0.6 | 17.7 | 2.7 |
| 4 4 2 | 1.3674 | 68.57 | 4 | 23.2 | 0.1 | 38.3 | 12.8 |
| 2 8 0 | 1.3660 | 68.65 | 4 | 46.6 | 0.2 | 12.9 | 1.5 |
| 1 7 −3 | 1.3648 | 68.72 | 4 | 38.7 | 0.2 | 21.0 | 3.8 |

## Limits

Texture, absorption, anomalous scattering and diffuse scattering are left out. No separate long-range electric term is added to the phonons, so the splitting of longitudinal from transverse optical modes is missing at Γ and rough near it.
